# Bound pairs of defects: K2NaCa6Ta6Tl2CuO24, polymorph S98

The nominal charges in K2NaCa6Ta6Tl2CuO24 are K +1, Na +1, Ca +2, Ta +5, Tl +1, Cu +1 and O -2.

Defects of opposite charge attract, and two antisites that undo each other can sit side by side. So the cheapest neutral exchanges or pairs of vacancies were put in one cell and relaxed, the first on its chosen site and the second on the nearest site of its kind. A vacancy near its own interstitial wasn't tried. Such a pair may heal, but where it doesn't it can be much cheaper than the two apart. Such a cell is neutral, but its dipole still meets its images. That is taken away as for two point charges, of the size that the two have when apart, in the static permittivity, and half of it joins the error bar, taken at their nominal charges if those are larger.

The supercell of 84 atoms, the settings of VASP's r²SCAN+rVV10, the formation energy and the crystal's chemical potentials are those of the native point defects. There the perfect cell's energy was −1441.6957 eV, and HSE06's band edges gave E_v = 2.291 eV and a gap of 2.23 eV.

## The Ca-on-Na antisite with the Na-on-Ca antisite

The two sites are 3.44 Å apart in the perfect crystal. VASP printed this energy after each step of the relaxation, in eV, and then these last iterations.

```
   1 F= -.14408292E+04 E0= -.14408292E+04  d E =-.474917E-14
   1 F= -.14407015E+04 E0= -.14407015E+04  d E =-.144070E+04
   2 F= -.14414317E+04 E0= -.14414317E+04  d E =-.144143E+04
   3 F= -.14414725E+04 E0= -.14414725E+04  d E =-.144147E+04
   4 F= -.14415376E+04 E0= -.14415376E+04  d E =-.144154E+04
   5 F= -.14415393E+04 E0= -.14415393E+04  d E =-.144154E+04
   6 F= -.14415484E+04 E0= -.14415484E+04  d E =-.144155E+04
   7 F= -.14415492E+04 E0= -.14415492E+04  d E =-.144155E+04
   8 F= -.14415509E+04 E0= -.14415509E+04  d E =-.144155E+04
   9 F= -.14415503E+04 E0= -.14415503E+04  d E =-.144155E+04
  10 F= -.14415521E+04 E0= -.14415521E+04  d E =-.144155E+04
  11 F= -.14415520E+04 E0= -.14415520E+04  d E =-.144155E+04
  12 F= -.14415527E+04 E0= -.14415527E+04  d E =-.144155E+04
   1 F= -.14415526E+04 E0= -.14415526E+04  d E =-.149786E-48

       N       E                     dE             d eps       ncg     rms          rms(c)
...
DAV:   2    -0.144156568189E+04    0.32835E-01   -0.16029E-01   816   0.111E+00    0.811E-01
DAV:   3    -0.144155167573E+04    0.14006E-01   -0.60539E-02   912   0.888E-01    0.328E-01
DAV:   4    -0.144155324467E+04   -0.15689E-02   -0.27303E-02   880   0.656E-01    0.266E-01
DAV:   5    -0.144155279468E+04    0.44999E-03   -0.57082E-03   912   0.423E-01    0.172E-01
DAV:   6    -0.144155269304E+04    0.10164E-03   -0.42046E-03   808   0.199E-01    0.900E-02
DAV:   7    -0.144155261671E+04    0.76334E-04   -0.47036E-04   440   0.123E-01
   1 F= -.14415526E+04 E0= -.14415526E+04  d E =-.149786E-48

  free  energy   TOTEN  =     -1441.55261671 eV
  energy  without entropy=    -1441.55261671  energy(sigma->0) =    -1441.55261671
```

With the other k-point the same atoms gave this.

```
   1 F= -.14415252E+04 E0= -.14415252E+04  d E =-.809517E-15
```

Among the native defects, the two relaxed states gave these values.

| State | E_defect − E_perfect (eV) | Far atoms' constant (V) | E_corr (eV) | E_f against the pure elements, at E_F = 0 (eV) |
|---|---|---|---|---|
| Ca-on-Na antisite at +1 | −10.064 | −0.056 | 0.154 | −4.15 |
| Na-on-Ca antisite at −1 | 10.068 | 0.049 | 0.148 | 4.45 |

The pair's cell lies −1441.5526 − (−1441.6957) = 0.143 eV from the perfect one, and its largest force ended at 0.025 eV/Å. The relaxation and the second sampling of k took 55 min of wall time on 16 CPU cores. Far apart the two are cheapest at charges +1 and −1, where they cost (−10.064) + (0.154) + (10.068) + (0.148) = 0.306 eV, counting each one's difference and its correction. Two such point charges attract by 0.229 eV among their images and by 0.208 eV alone, so +0.020 eV is added to the pair's cell. Their binding energy is 0.306 − (0.163) = 0.14 ± 0.06 eV, where a positive value means that they attract. The error bar covers the k-points, the corrections and the three relaxations, and leaves out strain between images and the functional. An exchange adds and removes nothing, so the pair costs 0.16 eV under any conditions.

## The Cu-on-Na antisite with the Na-on-Cu antisite

The two sites are 2.96 Å apart in the perfect crystal. VASP printed this energy after each step of the relaxation, in eV, and then these last iterations.

```
   1 F= -.14387020E+04 E0= -.14387020E+04  d E =-.188325E-44
   1 F= -.14399212E+04 E0= -.14399212E+04  d E =-.143992E+04
   2 F= -.14404270E+04 E0= -.14404270E+04  d E =-.144043E+04
   3 F= -.14407576E+04 E0= -.14407576E+04  d E =-.144076E+04
   4 F= -.14409826E+04 E0= -.14409826E+04  d E =-.144098E+04
   5 F= -.14410607E+04 E0= -.14410607E+04  d E =-.144106E+04
   6 F= -.14411289E+04 E0= -.14411289E+04  d E =-.144113E+04
   7 F= -.14411672E+04 E0= -.14411672E+04  d E =-.144117E+04
   8 F= -.14412042E+04 E0= -.14412042E+04  d E =-.144120E+04
   9 F= -.14412230E+04 E0= -.14412230E+04  d E =-.144122E+04
  10 F= -.14412425E+04 E0= -.14412425E+04  d E =-.144124E+04
  11 F= -.14412633E+04 E0= -.14412633E+04  d E =-.144126E+04
  12 F= -.14412852E+04 E0= -.14412852E+04  d E =-.144129E+04
  13 F= -.14413090E+04 E0= -.14413090E+04  d E =-.144131E+04
  14 F= -.14413181E+04 E0= -.14413181E+04  d E =-.144132E+04
  15 F= -.14413251E+04 E0= -.14413251E+04  d E =-.144133E+04
  16 F= -.14413275E+04 E0= -.14413275E+04  d E =-.144133E+04
  17 F= -.14413285E+04 E0= -.14413285E+04  d E =-.144133E+04
  18 F= -.14413287E+04 E0= -.14413287E+04  d E =-.144133E+04
   1 F= -.14413291E+04 E0= -.14413291E+04  d E =-.792445E-13

       N       E                     dE             d eps       ncg     rms          rms(c)
...
DAV:   2    -0.144134315796E+04    0.28259E-01   -0.14641E-01   896   0.126E+00    0.652E-01
DAV:   3    -0.144132959311E+04    0.13565E-01   -0.55017E-02   904   0.852E-01    0.287E-01
DAV:   4    -0.144132992763E+04   -0.33452E-03   -0.28967E-02   944   0.632E-01    0.242E-01
DAV:   5    -0.144132934728E+04    0.58035E-03   -0.53049E-03   888   0.286E-01    0.151E-01
DAV:   6    -0.144132917226E+04    0.17502E-03   -0.34635E-03   768   0.171E-01    0.700E-02
DAV:   7    -0.144132910548E+04    0.66781E-04   -0.49113E-04   448   0.129E-01
   1 F= -.14413291E+04 E0= -.14413291E+04  d E =-.792445E-13

  free  energy   TOTEN  =     -1441.32910548 eV
  energy  without entropy=    -1441.32910548  energy(sigma->0) =    -1441.32910548
```

With the other k-point the same atoms gave this.

```
   1 F= -.14412825E+04 E0= -.14412825E+04  d E =-.582150E-11
```

Among the native defects, the two relaxed states gave these values.

| State | E_defect − E_perfect (eV) | Far atoms' constant (V) | E_corr (eV) | E_f against the pure elements, at E_F = 0 (eV) |
|---|---|---|---|---|
| Cu-on-Na antisite at 0 | −3.982 | 0.000 | 0.000 | 3.27 |
| Na-on-Cu antisite at 0 | 4.419 | 0.000 | 0.000 | −2.84 |

The pair's cell lies −1441.3291 − (−1441.6957) = 0.367 eV from the perfect one, and its largest force ended at 0.031 eV/Å. The relaxation and the second sampling of k took 30 min of wall time on 16 CPU cores. Far apart the two are cheapest at charges 0 and 0, where they cost (−3.982) + (0.000) + (4.419) + (0.000) = 0.437 eV, counting each one's difference and its correction. Their binding energy is 0.437 − (0.367) = 0.07 ± 0.01 eV, where a positive value means that they attract. The error bar covers the k-points, the corrections and the three relaxations, and leaves out strain between images and the functional. An exchange adds and removes nothing, so the pair costs 0.37 eV under any conditions.

## The K-on-Tl antisite with the Tl-on-K antisite

The two sites are 5.66 Å apart in the perfect crystal. VASP printed this energy after each step of the relaxation, in eV, and then these last iterations.

```
   1 F= -.14408726E+04 E0= -.14408726E+04  d E =-.207450E-38
   1 F= -.14409398E+04 E0= -.14409398E+04  d E =-.144094E+04
   2 F= -.14411256E+04 E0= -.14411256E+04  d E =-.144113E+04
   3 F= -.14411334E+04 E0= -.14411334E+04  d E =-.144113E+04
   4 F= -.14411633E+04 E0= -.14411633E+04  d E =-.144116E+04
   5 F= -.14411703E+04 E0= -.14411703E+04  d E =-.144117E+04
   6 F= -.14411780E+04 E0= -.14411780E+04  d E =-.144118E+04
   7 F= -.14411786E+04 E0= -.14411786E+04  d E =-.144118E+04
   8 F= -.14411824E+04 E0= -.14411824E+04  d E =-.144118E+04
   9 F= -.14411835E+04 E0= -.14411835E+04  d E =-.144118E+04
  10 F= -.14411841E+04 E0= -.14411841E+04  d E =-.144118E+04
   1 F= -.14411841E+04 E0= -.14411841E+04  d E =-.928624E-28

       N       E                     dE             d eps       ncg     rms          rms(c)
...
DAV:   4    -0.144118597086E+04   -0.21287E-02   -0.56018E-02   976   0.114E+00    0.382E-01
DAV:   5    -0.144118460542E+04    0.13654E-02   -0.10716E-02   936   0.570E-01    0.228E-01
DAV:   6    -0.144118441110E+04    0.19433E-03   -0.11582E-02   776   0.249E-01    0.134E-01
DAV:   7    -0.144118414511E+04    0.26598E-03   -0.17026E-03   760   0.145E-01    0.783E-02
DAV:   8    -0.144118411679E+04    0.28328E-04   -0.18713E-03   720   0.149E-01    0.500E-02
DAV:   9    -0.144118409530E+04    0.21485E-04   -0.27658E-04   408   0.109E-01
   1 F= -.14411841E+04 E0= -.14411841E+04  d E =-.928624E-28

  free  energy   TOTEN  =     -1441.18409530 eV
  energy  without entropy=    -1441.18409530  energy(sigma->0) =    -1441.18409530
```

With the other k-point the same atoms gave this.

```
   1 F= -.14412028E+04 E0= -.14412028E+04  d E =-.151481E-50
```

Among the native defects, the two relaxed states gave these values.

| State | E_defect − E_perfect (eV) | Far atoms' constant (V) | E_corr (eV) | E_f against the pure elements, at E_F = 0 (eV) |
|---|---|---|---|---|
| K-on-Tl antisite at 0 | 45.276 | 0.000 | 0.000 | −1.83 |
| Tl-on-K antisite at 0 | −44.757 | 0.000 | 0.000 | 2.35 |

The pair's cell lies −1441.1841 − (−1441.6957) = 0.512 eV from the perfect one, and its largest force ended at 0.033 eV/Å. The relaxation and the second sampling of k took 19 min of wall time on 16 CPU cores. Far apart the two are cheapest at charges 0 and 0, where they cost (45.276) + (0.000) + (−44.757) + (0.000) = 0.519 eV, counting each one's difference and its correction. Their binding energy is 0.519 − (0.512) = 0.01 ± 0.01 eV, where a positive value means that they attract. The error bar covers the k-points, the corrections and the three relaxations, and leaves out strain between images and the functional. An exchange adds and removes nothing, so the pair costs 0.51 eV under any conditions.

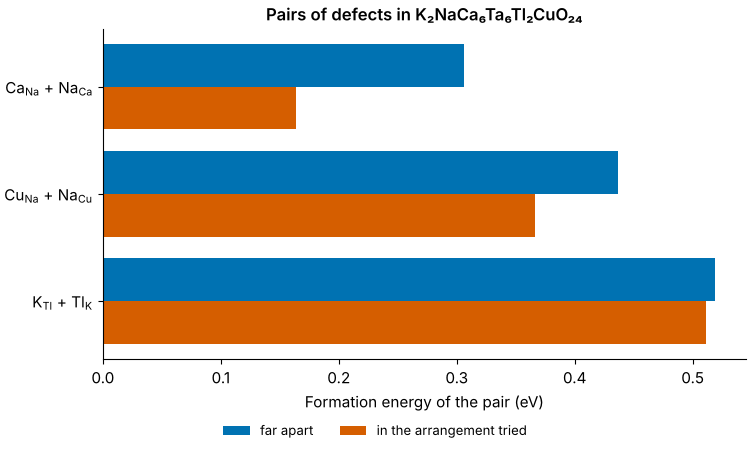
Each neutral pair's formation energy with its two defects far apart, and with the second on the nearest site of its kind to the first one's chosen site, which needn't be the closest pair in the crystal. The difference is their binding energy. A subscript is the site.

One arrangement of each pair was tried: the first defect on its chosen site, and the second on the nearest to that, which needn't be its own best. Another may bind more strongly.
